# The melt: density, structure, diffusion and viscosity: Mg2SbP3O12, polymorph F1

The nominal charges in Mg2SbP3O12 are Mg +2, Sb +5, P +5 and O -2.

Classical molecular dynamics of the melt in a learned interatomic potential, with diffusion from mean squared displacements and viscosity from the Green–Kubo relation. A melt has no memory of a polymorph, so this holds for the composition. The box holds 288 atoms for 82 ps, so the melt cannot part into two liquids or lose a gas as a real one might, and diffusion in so small a box is somewhat too slow. The nuclei are classical, and the potential has no explicit electrons.

A box of 288 atoms was melted at 2880 K and drawn out into a cube. Copies were run at 1.05, 1.2 and 1.35 times 2130 K, a working value that was set from the runs on polymorph F1 and is not a melting point. Each settled for 12 ps and was measured for 20 ps at zero pressure, and then ran for 50 ps at its mean volume with a weak thermostat. The time step was 2 fs.

A run is left out if it swelled to over 2.5 times the volume of the crystal at rest, as when something boils off, or if its volume drifted steadily by over 6% from the first three tenths of the measured stretch to the last three. So is any run hotter than one that swelled.

| T (K) | Volume over the crystal's | Drift (%) | Kept |
| --- | --- | --- | --- |
| 2240 | 1.48 ± 0.02 | 2.2 | yes |
| 2560 | 1.65 ± 0.07 | 8.1 | no |
| 2880 | 1.87 ± 0.07 | 8.2 | no |

## Density and heat capacity

The enthalpy is measured from the crystal at rest, whose volume is 11.01 Å³ per atom. Errors are from five blocks, and are doubled, since a melt's blocks are correlated. The density is 1.66054 × 25.293/V, where 25.293 is the mean atomic mass.

| T set (K) | T found (K) | Enthalpy (meV/atom) | V (Å³/atom) | Density (g/cm³) |
| --- | --- | --- | --- | --- |
| 2240 | 2229 | 800.5 ± 20.5 | 16.26 ± 0.25 | 2.583 ± 0.040 |

A melt that is still settling, or boiling, shows a drift. These are successive tenths of each measured stretch, as the enthalpy and V.

| Tenth | 2240 K |
| --- | --- |
| 1 | 774.6, 16.34 |
| 2 | 778.6, 16.28 |
| 3 | 773.9, 15.70 |
| 4 | 779.5, 15.95 |
| 5 | 794.8, 16.25 |
| 6 | 817.3, 16.11 |
| 7 | 830.8, 16.60 |
| 8 | 822.1, 16.49 |
| 9 | 819.2, 16.49 |
| 10 | 814.5, 16.38 |

## Structure

g(r) is the density of one element's atoms at a distance r from another's, over their mean density. It was gathered in steps of 0.05 Å, and is printed in steps of 0.1 Å from the first that isn't empty.

At 2240 K:

| r (Å) | O–O | O–Mg | O–P | O–Sb | Mg–Mg | Mg–P | Mg–Sb | P–P | P–Sb | Sb–Sb |
| --- | --- | --- | --- | --- | --- | --- | --- | --- | --- | --- |
| 1.15 | 0.35 | 0 | 0 | 0 | 0 | 0 | 0 | 0 | 0 | 0 |
| 1.25 | 0.45 | 0 | 0 | 0 | 0 | 0 | 0 | 0 | 0 | 0 |
| 1.35 | 0.02 | 0 | 0.68 | 0 | 0 | 0 | 0 | 0 | 0 | 0 |
| 1.45 | 0 | 0 | 9.12 | 0 | 0 | 0 | 0 | 0 | 0 | 0 |
| 1.55 | 0 | 0.01 | 13.51 | 0 | 0 | 0 | 0 | 0 | 0 | 0 |
| 1.65 | 0 | 0.21 | 6.11 | 0.02 | 0 | 0 | 0 | 0 | 0 | 0 |
| 1.75 | 0 | 1.46 | 1.85 | 0.70 | 0 | 0 | 0 | 0 | 0 | 0 |
| 1.85 | 0 | 3.16 | 0.44 | 2.94 | 0 | 0 | 0 | 0 | 0 | 0 |
| 1.95 | 0 | 4.13 | 0.12 | 4.61 | 0 | 0 | 0 | 0 | 0 | 0 |
| 2.05 | 0.01 | 3.48 | 0.03 | 4.11 | 0 | 0 | 0 | 0 | 0 | 0 |
| 2.15 | 0.12 | 2.35 | 0.01 | 2.41 | 0 | 0 | 0 | 0 | 0 | 0 |
| 2.25 | 0.55 | 1.57 | 0.01 | 1.43 | 0 | 0.01 | 0 | 0 | 0 | 0 |
| 2.35 | 1.47 | 1.11 | 0.01 | 0.91 | 0 | 0.08 | 0 | 0 | 0 | 0 |
| 2.45 | 2.44 | 0.83 | 0.02 | 0.63 | 0.01 | 0.30 | 0 | 0 | 0.03 | 0 |
| 2.55 | 2.79 | 0.63 | 0.02 | 0.47 | 0.08 | 0.64 | 0 | 0.07 | 0.11 | 0.04 |
| 2.65 | 2.24 | 0.53 | 0.06 | 0.47 | 0.08 | 1.09 | 0 | 0.29 | 0.35 | 0 |
| 2.75 | 1.56 | 0.49 | 0.10 | 0.46 | 0.27 | 1.50 | 0.01 | 0.71 | 0.71 | 0.03 |
| 2.85 | 1.16 | 0.45 | 0.18 | 0.49 | 0.34 | 1.99 | 0.04 | 1.48 | 0.92 | 0.17 |
| 2.95 | 1.00 | 0.51 | 0.28 | 0.47 | 0.50 | 2.64 | 0.14 | 1.74 | 1.28 | 0.53 |
| 3.05 | 0.96 | 0.57 | 0.41 | 0.57 | 0.62 | 3.52 | 0.33 | 1.43 | 1.85 | 0.85 |
| 3.15 | 0.93 | 0.63 | 0.54 | 0.61 | 0.76 | 3.92 | 0.39 | 0.96 | 2.66 | 0.75 |
| 3.25 | 0.90 | 0.69 | 0.68 | 0.64 | 1.03 | 4.02 | 0.57 | 0.42 | 3.16 | 1.44 |
| 3.35 | 0.84 | 0.74 | 0.82 | 0.73 | 0.91 | 3.47 | 0.69 | 0.16 | 3.39 | 1.66 |
| 3.45 | 0.81 | 0.89 | 0.91 | 0.86 | 1.06 | 2.62 | 0.77 | 0.12 | 2.70 | 2.07 |
| 3.55 | 0.80 | 0.97 | 0.99 | 0.93 | 1.21 | 1.64 | 0.94 | 0.15 | 2.10 | 2.33 |
| 3.65 | 0.78 | 1.11 | 1.08 | 1.02 | 1.31 | 1.16 | 0.87 | 0.17 | 1.35 | 2.29 |
| 3.75 | 0.78 | 1.12 | 1.23 | 1.08 | 1.17 | 0.74 | 0.90 | 0.24 | 0.91 | 1.82 |
| 3.85 | 0.75 | 1.25 | 1.32 | 1.15 | 1.10 | 0.61 | 0.96 | 0.32 | 0.79 | 1.63 |
| 3.95 | 0.78 | 1.33 | 1.38 | 1.26 | 1.09 | 0.56 | 0.96 | 0.49 | 0.69 | 1.32 |
| 4.05 | 0.79 | 1.38 | 1.38 | 1.29 | 1.04 | 0.54 | 1.03 | 0.72 | 0.60 | 0.98 |
| 4.15 | 0.80 | 1.50 | 1.36 | 1.40 | 1.00 | 0.54 | 0.96 | 0.74 | 0.64 | 0.87 |
| 4.25 | 0.85 | 1.47 | 1.27 | 1.43 | 1.01 | 0.54 | 0.88 | 0.87 | 0.67 | 0.80 |
| 4.35 | 0.90 | 1.41 | 1.15 | 1.38 | 1.01 | 0.57 | 1.00 | 0.99 | 0.69 | 0.99 |
| 4.45 | 0.96 | 1.31 | 1.10 | 1.28 | 0.94 | 0.62 | 0.97 | 1.18 | 0.72 | 0.83 |
| 4.55 | 1.03 | 1.17 | 1.05 | 1.18 | 1.09 | 0.62 | 1.02 | 1.25 | 0.75 | 0.96 |
| 4.65 | 1.08 | 0.99 | 1.01 | 1.07 | 0.95 | 0.65 | 1.12 | 1.27 | 0.75 | 1.05 |
| 4.75 | 1.10 | 0.90 | 0.93 | 0.92 | 1.08 | 0.75 | 1.01 | 1.31 | 0.73 | 1.08 |
| 4.85 | 1.14 | 0.84 | 0.90 | 0.88 | 1.09 | 0.80 | 1.02 | 1.42 | 0.87 | 1.01 |
| 4.95 | 1.18 | 0.82 | 0.91 | 0.85 | 1.02 | 0.84 | 1.05 | 1.44 | 0.85 | 0.88 |
| 5.05 | 1.16 | 0.81 | 0.90 | 0.86 | 1.15 | 0.83 | 1.01 | 1.42 | 0.86 | 1.13 |
| 5.15 | 1.15 | 0.78 | 0.91 | 0.83 | 1.18 | 0.88 | 1.06 | 1.49 | 0.86 | 0.89 |
| 5.25 | 1.14 | 0.80 | 0.90 | 0.85 | 1.18 | 0.90 | 1.11 | 1.46 | 0.97 | 1.06 |
| 5.35 | 1.11 | 0.80 | 0.93 | 0.80 | 1.16 | 0.87 | 1.16 | 1.38 | 0.88 | 1.16 |
| 5.45 | 1.08 | 0.82 | 0.93 | 0.88 | 1.27 | 0.91 | 1.09 | 1.35 | 0.93 | 1.17 |
| 5.55 | 1.05 | 0.85 | 0.99 | 0.86 | 1.32 | 0.91 | 1.19 | 1.35 | 0.97 | 1.18 |
| 5.65 | 1.02 | 0.88 | 0.97 | 0.88 | 1.28 | 0.97 | 1.14 | 1.28 | 0.95 | 1.26 |
| 5.75 | 0.99 | 0.92 | 1.03 | 0.89 | 1.25 | 0.92 | 1.14 | 1.22 | 0.97 | 1.22 |
| 5.85 | 0.97 | 0.91 | 1.06 | 0.93 | 1.28 | 0.95 | 1.13 | 1.04 | 0.90 | 1.08 |
| 5.95 | 0.95 | 0.97 | 1.08 | 0.96 | 1.32 | 0.94 | 1.20 | 1.07 | 0.97 | 1.22 |

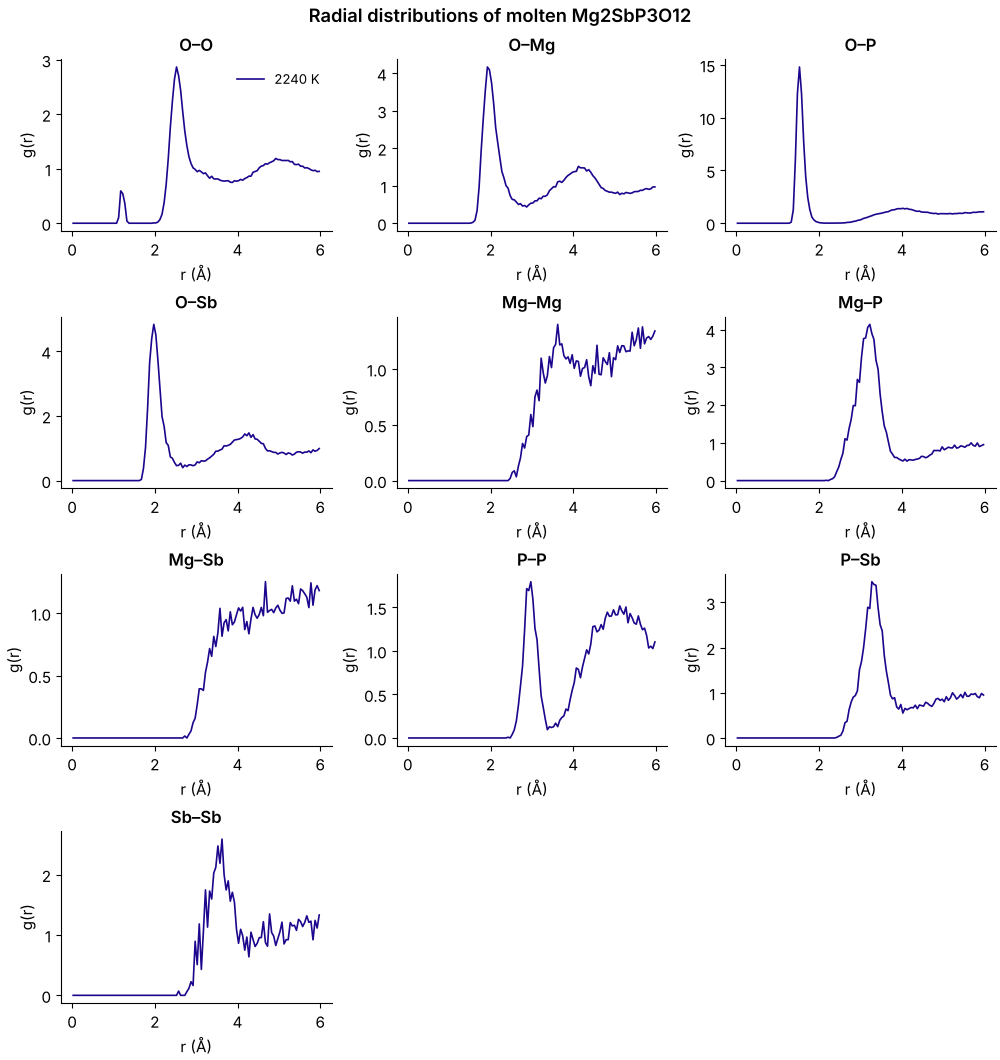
The radial distribution of each pair of elements in molten Mg2SbP3O12, at 2240 K.

The number of neighbours is the integral of 4πr²ρ g(r) out to the minimum after the first peak, on the finer steps. A peak under 0.8 doesn't count, and a pair is left out unless g(r), smoothed, then falls to under 1 and under 0.6 of the peak within the range gathered.

| T (K) | Pair | Peak (Å) | Height | Minimum (Å) | Of the second round the first | Of the first round the second |
| --- | --- | --- | --- | --- | --- | --- |
| 2240 | O–O | 2.53 | 2.9 | 3.90 | 9.30 | 9.30 |
| 2240 | O–Mg | 1.93 | 4.2 | 2.85 | 0.77 | 4.61 |
| 2240 | O–P | 1.53 | 14.8 | 2.25 | 1.00 | 3.99 |
| 2240 | O–Sb | 1.98 | 4.8 | 2.80 | 0.36 | 4.33 |
| 2240 | Mg–P | 3.23 | 4.1 | 4.15 | 4.20 | 2.80 |
| 2240 | P–P | 2.98 | 1.8 | 3.50 | 0.84 | 0.84 |
| 2240 | P–Sb | 3.28 | 3.5 | 4.10 | 1.13 | 3.40 |
| 2240 | Sb–Sb | 3.62 | 2.6 | 4.30 | 1.10 | 1.10 |

The same integral, out to about a covalent bond's length, shows bonds between elements that were given negative nominal charges, which those charges don't allow for. The crystal's are counted for as many atoms. All runs began from one melt, so any beyond the crystal's may have formed while that was made.

| T (K) | Pair | Within (Å) | Bonds in the box |
| --- | --- | --- | --- |
| crystal at rest | O–O | 1.70 | 0.0 |
| 2240 | O–O | 1.70 | 6.0 |

## Diffusion

The mean squared displacement of O, in Å²:

| Time (ps) | 2240 K |
| --- | --- |
| 0.1 | 0.73 |
| 0.2 | 1.32 |
| 0.3 | 1.75 |
| 0.4 | 2.07 |
| 0.7 | 2.77 |
| 1.2 | 3.67 |
| 1.9 | 4.85 |
| 3.1 | 6.67 |
| 5.0 | 8.99 |
| 7.5 | 11.86 |
| 10.0 | 14.20 |
| 12.5 | 16.57 |
| 15.0 | 18.33 |
| 17.5 | 20.25 |
| 20.0 | 21.71 |

The mean squared displacement of Mg, in Å²:

| Time (ps) | 2240 K |
| --- | --- |
| 0.1 | 0.63 |
| 0.2 | 1.06 |
| 0.3 | 1.37 |
| 0.4 | 1.62 |
| 0.7 | 2.21 |
| 1.2 | 3.02 |
| 1.9 | 4.08 |
| 3.1 | 5.82 |
| 5.0 | 8.67 |
| 7.5 | 11.98 |
| 10.0 | 15.21 |
| 12.5 | 18.57 |
| 15.0 | 21.84 |
| 17.5 | 24.80 |
| 20.0 | 27.78 |

The mean squared displacement of P, in Å²:

| Time (ps) | 2240 K |
| --- | --- |
| 0.1 | 0.30 |
| 0.2 | 0.58 |
| 0.3 | 0.79 |
| 0.4 | 0.94 |
| 0.7 | 1.26 |
| 1.2 | 1.67 |
| 1.9 | 2.26 |
| 3.1 | 3.21 |
| 5.0 | 4.66 |
| 7.5 | 6.43 |
| 10.0 | 8.16 |
| 12.5 | 9.80 |
| 15.0 | 11.36 |
| 17.5 | 12.63 |
| 20.0 | 14.08 |

The mean squared displacement of Sb, in Å²:

| Time (ps) | 2240 K |
| --- | --- |
| 0.1 | 0.26 |
| 0.2 | 0.62 |
| 0.3 | 0.90 |
| 0.4 | 1.11 |
| 0.7 | 1.49 |
| 1.2 | 1.95 |
| 1.9 | 2.56 |
| 3.1 | 3.58 |
| 5.0 | 5.28 |
| 7.5 | 7.21 |
| 10.0 | 8.80 |
| 12.5 | 10.75 |
| 15.0 | 12.20 |
| 17.5 | 13.25 |
| 20.0 | 13.77 |

D is a sixth of the slope between a tenth and four tenths of the run, with an error from resampling the atoms. The table has it in 10⁻⁵ cm²/s, which is a tenth of an Å²/ps.

| Element | 2240 K |
| --- | --- |
| O | 1.41 ± 0.09 |
| Mg | 2.13 ± 0.27 |
| P | 1.04 ± 0.11 |
| Sb | 0.98 ± 0.16 |

No ionic conductivity is given for a run that isn't fluid, or in which 3% of the anions or more are bonded to one another.

## Viscosity

The viscosity is V/kT times the integral of a shear stress's correlation with itself. Five independent shear stresses were followed, each in two halves of the run, and the error is the standard error of those ten. The table has the integral in mPa s against its upper limit.

| Limit (ps) | 2240 K |
| --- | --- |
| 0.2 | 2.04 ± 0.13 |
| 0.4 | 3.03 ± 0.23 |
| 0.6 | 3.76 ± 0.32 |
| 0.8 | 4.43 ± 0.40 |
| 1.0 | 4.93 ± 0.47 |
| 1.2 | 5.36 ± 0.52 |
| 1.4 | 5.61 ± 0.59 |
| 1.6 | 5.73 ± 0.67 |
| 1.8 | 5.80 ± 0.76 |
| 2.0 | 5.87 ± 0.84 |
| 2.2 | 5.97 ± 0.89 |
| 2.4 | 5.95 ± 0.94 |
| 2.6 | 5.92 ± 0.99 |
| 2.8 | 6.05 ± 1.04 |
| 3.0 | 6.23 ± 1.08 |
| 3.2 | 6.41 ± 1.16 |
| 3.4 | 6.55 ± 1.24 |
| 3.6 | 6.64 ± 1.27 |
| 3.8 | 6.90 ± 1.31 |
| 4.0 | 6.97 ± 1.40 |

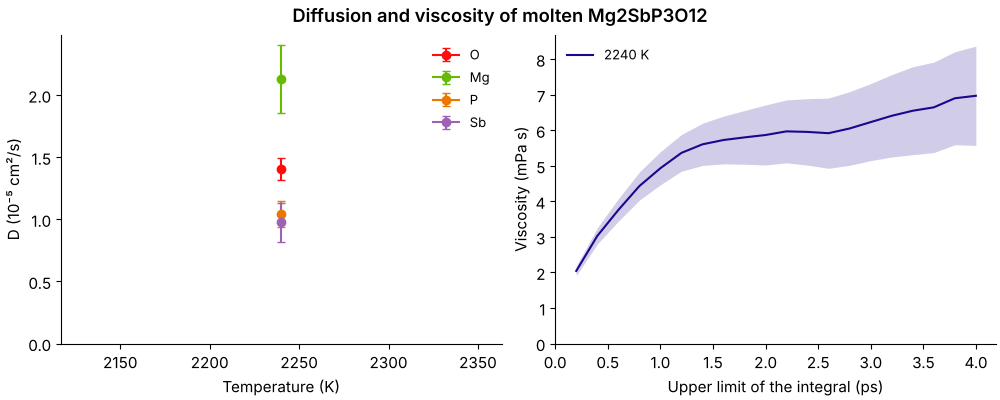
Each element's diffusion coefficient in molten Mg2SbP3O12 at the one temperature that was kept (left), and the Green–Kubo integral of its shear stress with its standard error (right). Its noise grows with the limit, so a viscosity is read from the first stretch that rises by under 15%, if there is one, and leaves out any later drift.

Noise grows with the limit, so the value taken is the mean over the first stretch, from 0.6, 1, 1.4 or 2 ps to twice that, in which the integral rises by under 15%. Half that stretch's change is added to its error in quadrature. Failing such a stretch the last is used, and gives only a lower limit if the rise is larger than the error. At 2240 K it is 5.86 ± 0.87 mPa s, from 1.4 to 2.8 ps.
